# Phonon polaritons: Ba2AuF7, polymorph S1

The nominal charges in Ba2AuF7 are Ba +2, Au +3 and F -1.

The modes are from r²SCAN+rVV10, and the response to a field from r²SCAN, in our DFT code.

Light and a polar vibration of the same frequency mix into a phonon polariton. Its wave vector is k = 2πν√ε(ν), where ε(ν) is ε∞ plus each mode's S/(ν₀² − ν²). The strengths S follow from the Born charges and the modes, and are printed in the log of the infrared spectrum.

With ε∞ of 2.611, 2.687 and 2.588 along x, y and z, and without damping, these give the following. A dash marks a negative permittivity, at which no wave travels. Only the diagonal is used, which is approximate in a crystal of this low symmetry.

| cm⁻¹ | ε xx | ε yy | ε zz | k/2π along x, y, z's fields (cm⁻¹) |
| --- | --- | --- | --- | --- |
| 10.4 | 6.04 | 8.76 | 6.38 | 26 31 26 |
| 20.4 | 6.08 | 8.91 | 6.44 | 50 61 52 |
| 30.4 | 6.16 | 9.20 | 6.56 | 75 92 78 |
| 40.4 | 6.29 | 9.75 | 6.78 | 101 126 105 |
| 50.4 | 6.48 | 11.10 | 7.29 | 128 168 136 |
| 60.4 | 6.86 | 44.56 | 12.85 | 158 403 217 |
| 70.4 | 7.26 | 7.17 | 5.45 | 190 189 164 |
| 80.4 | 8.57 | 9.44 | 6.54 | 235 247 206 |
| 90.4 | 25.23 | 12.67 | 9.73 | 454 322 282 |
| 100.4 | 3.25 | 11.18 | 7.43 | 181 336 274 |
| 110.4 | 5.90 | 10.81 | 6.31 | 268 363 277 |
| 120.4 | 3.69 | 15.89 | 6.75 | 231 480 313 |
| 130.4 | 6.23 | 19.41 | 10.22 | 325 574 417 |
| 140.4 | 7.47 | 46.30 | 6.79 | 384 955 366 |
| 150.4 | 10.57 | -82.79 | 8.30 | 489 – 433 |
| 160.4 | -63.73 | -16.59 | 9.22 | – – 487 |
| 170.4 | 1.74 | -6.90 | 13.61 | 225 – 629 |
| 180.4 | 2.09 | -2.46 | -168.24 | 261 – – |
| 190.4 | 5.76 | 1.47 | 4.65 | 457 231 410 |
| 200.4 | 7.25 | 10.28 | 9.94 | 540 642 632 |
| 210.4 | 9.44 | -10.00 | 16.55 | 647 – 856 |
| 220.4 | 15.18 | -2.74 | 41.98 | 859 – 1428 |
| 230.4 | 22.12 | -2.02 | -48.94 | 1084 – – |
| 240.4 | -7.29 | -0.08 | -10.78 | – – – |
| 250.4 | -7.83 | -3.03 | -10.07 | – – – |
| 260.4 | 8.59 | -0.43 | -0.60 | 763 – – |
| 270.4 | 6.77 | 0.19 | 3.47 | 703 117 504 |
| 280.4 | -6.29 | 0.58 | -7.48 | – 213 – |
| 290.4 | 1.14 | 0.87 | -3.13 | 311 271 – |
| 300.4 | 15.13 | 1.11 | -1.47 | 1169 316 – |
| 310.4 | -8.94 | 1.30 | -1.20 | – 354 – |
| 320.4 | -3.27 | 1.47 | -0.54 | – 388 – |
| 330.4 | -1.58 | 1.61 | -0.10 | – 419 – |
| 340.4 | -0.44 | 1.74 | 0.28 | – 449 181 |
| 350.4 | -0.22 | 1.85 | 0.49 | – 477 245 |
| 360.4 | 0.21 | 1.96 | 0.71 | 166 504 305 |
| 370.4 | 0.53 | 2.05 | 0.90 | 270 531 352 |
| 380.4 | 0.78 | 2.14 | 1.06 | 337 557 392 |
| 390.4 | 0.99 | 2.22 | 1.20 | 388 582 428 |
| 400.4 | 1.16 | 2.30 | 1.33 | 432 608 461 |
| 410.4 | 1.31 | 2.38 | 1.44 | 470 633 492 |
| 420.4 | 1.44 | 2.46 | 1.54 | 504 659 521 |
| 430.4 | 1.55 | 2.54 | 1.62 | 536 685 549 |
| 440.4 | 1.66 | 2.62 | 1.71 | 567 712 576 |
| 450.4 | 1.75 | 2.70 | 1.78 | 596 740 602 |
| 460.4 | 1.84 | 2.79 | 1.86 | 624 768 627 |
| 470.4 | 1.92 | 2.88 | 1.93 | 651 799 653 |
| 480.4 | 2.00 | 2.99 | 1.99 | 679 831 678 |
| 490.4 | 2.07 | 3.12 | 2.06 | 706 866 704 |
| 500.4 | 2.15 | 3.28 | 2.13 | 734 907 730 |
| 510.4 | 2.23 | 3.49 | 2.20 | 762 954 757 |
| 520.4 | 2.32 | 3.81 | 2.27 | 792 1016 784 |
| 530.4 | 2.41 | 4.43 | 2.36 | 824 1116 814 |
| 540.4 | 2.53 | 12.13 | 2.46 | 859 1882 847 |
| 550.4 | 2.68 | 3.64 | 2.59 | 901 1050 886 |
| 560.4 | 2.92 | 5.33 | 2.80 | 958 1294 938 |
| 570.4 | 3.50 | 9.11 | 3.30 | 1067 1722 1036 |
| 580.4 | 0.62 | -150.32 | 0.89 | 457 – 548 |
| 590.4 | 3.09 | -4.25 | 2.99 | 1039 – 1022 |
| 600.4 | 4.80 | -1.05 | 4.50 | 1315 – 1274 |
| 610.4 | -127.30 | 0.07 | -112.87 | – 156 – |
| 620.4 | -0.77 | 0.64 | -0.45 | – 497 – |
| 630.4 | 0.66 | 0.99 | 0.82 | 512 629 570 |
| 640.4 | 1.16 | 1.24 | 1.26 | 690 712 720 |
| 650.4 | 1.42 | 1.41 | 1.50 | 776 773 796 |
| 660.4 | 1.59 | 1.55 | 1.65 | 833 821 847 |
| 670.4 | 1.71 | 1.65 | 1.75 | 876 862 887 |
| 680.4 | 1.79 | 1.74 | 1.83 | 911 898 920 |
| 690.4 | 1.86 | 1.81 | 1.89 | 942 930 949 |
| 700.4 | 1.92 | 1.88 | 1.94 | 970 959 975 |
| 710.4 | 1.96 | 1.93 | 1.98 | 995 986 1000 |
| 720.4 | 2.00 | 1.97 | 2.02 | 1020 1012 1023 |
| 730.4 | 2.04 | 2.02 | 2.05 | 1042 1037 1045 |
| 740.4 | 2.07 | 2.05 | 2.07 | 1065 1061 1066 |
| 750.4 | 2.09 | 2.08 | 2.10 | 1086 1084 1087 |
| 760.4 | 2.12 | 2.11 | 2.12 | 1107 1106 1107 |
| 770.4 | 2.14 | 2.14 | 2.14 | 1127 1127 1127 |
| 780.4 | 2.16 | 2.17 | 2.16 | 1147 1148 1147 |
| 790.4 | 2.18 | 2.19 | 2.18 | 1167 1169 1166 |

Where some of the whole tensor's principal values are negative and others positive the crystal is hyperbolic, and guides light on cones. These are the ranges over which the number of negative values stays the same, leaving out those narrower than 3 cm⁻¹:

| From (cm⁻¹) | To (cm⁻¹) | Signs |
| --- | --- | --- |
| 147 | 160 | one principal value negative |
| 160 | 168 | two negative |
| 168 | 180 | one principal value negative |
| 180 | 186 | two negative |
| 205 | 224 | one principal value negative |
| 226 | 234 | two negative |
| 234 | 240 | all three negative |
| 241 | 248 | one principal value negative |
| 248 | 253 | all three negative |
| 253 | 264 | two negative |
| 267 | 274 | one principal value negative |
| 275 | 287 | two negative |
| 287 | 304 | one principal value negative |
| 304 | 332 | two negative |
| 332 | 341 | one principal value negative |
| 342 | 355 | one principal value negative |
| 581 | 609 | one principal value negative |
| 610 | 635 | one principal value negative |

A flat face binds a surface polariton near where ε rises through −1, and a small sphere resonates where it rises through −2. Taking each axis as if it were isotropic, and leaving out crossings that lie within 1 cm⁻¹ of a mode with strength along that axis:

| Axis | ε = −1 (cm⁻¹) | ε = −2 (cm⁻¹) |
| --- | --- | --- |
| x | 96, 167, 227, 243, 253, 268, 287, 336, 343, 579, 620 | 95, 166, 227, 243, 253, 267, 285, 327, 579, 617 |
| y | 63, 185, 223, 235, 256, 543, 601 | 63, 182, 222, 230, 252, 543, 596 |
| z | 63, 186, 246, 260, 267, 302, 313, 579, 619 | 63, 185, 246, 259, 267, 297, 306, 617 |

With a break of under 0.5 cm⁻¹ taken as none, the widest band in which ε is under −1 is 303.8–336.0 cm⁻¹ along x, 147.1–184.5 cm⁻¹ along y and 274.6–302.0 cm⁻¹ along z. Such a band can end within 1 cm⁻¹ of a mode, and so at a crossing that the table leaves out.

Along z the end at 302.0 cm⁻¹ is only a weak mode's break. With breaks of under 2 cm⁻¹ passed over, as a little damping would close them, the band goes on to 312.9 cm⁻¹.

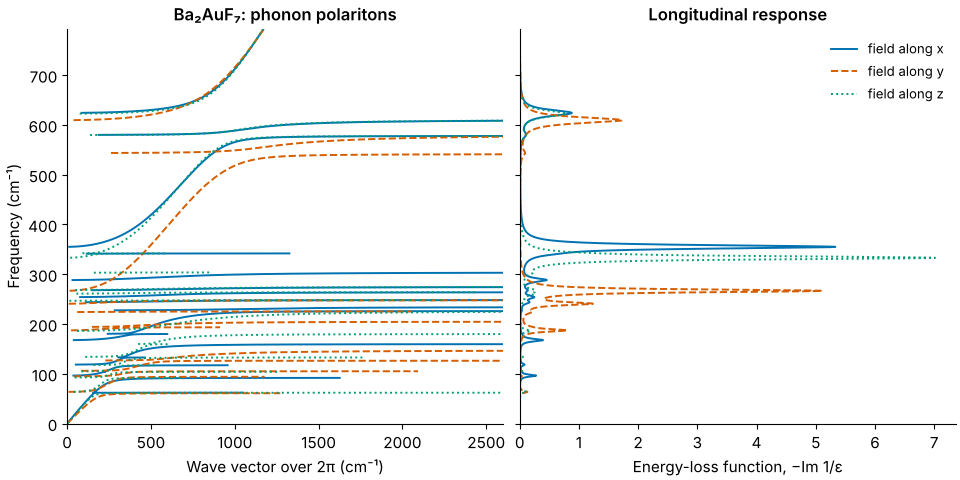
Left: the dispersion of light in polymorph S1 of Ba2AuF7, without damping, for a field along each Cartesian axis. No wave travels where a curve is missing. Right: the energy-loss function with the assumed widths, which peaks at the longitudinal frequencies.

The widest ranges over which it is hyperbolic without a break, on a grid with steps of 0.13 cm⁻¹, are 267–341, 147–187 and 578–609 cm⁻¹.
